# Bound pairs of defects: Si4SnPbO12, polymorph F1

The nominal charges in Si4SnPbO12 are Si +4, Sn +4, Pb +4 and O -2.

Defects of opposite charge attract, and two antisites that undo each other can sit side by side. So the cheapest neutral exchanges or pairs of vacancies were put in one cell and relaxed, the first on its chosen site and the second on the nearest site of its kind. A vacancy near its own interstitial wasn't tried. Such a pair may heal, but where it doesn't it can be much cheaper than the two apart. Such a cell is neutral, but its dipole still meets its images. That is taken away as for two point charges, of the size that the two have when apart, in the static permittivity, and half of it joins the error bar, taken at their nominal charges if those are larger.

The supercell of 126 atoms, the settings of VASP's r²SCAN+rVV10, the formation energy and the crystal's chemical potentials are those of the native point defects. There the perfect cell's energy was −1601.7408 eV, and HSE06's band edges gave E_v = 5.215 eV and a gap of 3.40 eV.

## The Pb-on-Sn antisite with the Sn-on-Pb antisite

The two sites are 4.44 Å apart in the perfect crystal. VASP printed this energy after each step of the relaxation, in eV, and then these last iterations.

```
   1 F= -.16003624E+04 E0= -.16003624E+04  d E =-.442275E-17
   1 F= -.15999386E+04 E0= -.15999386E+04  d E =-.159994E+04
   2 F= -.16012734E+04 E0= -.16012734E+04  d E =-.160127E+04
   3 F= -.16010984E+04 E0= -.16010984E+04  d E =-.160110E+04
   4 F= -.16014460E+04 E0= -.16014460E+04  d E =-.160145E+04
   5 F= -.16014200E+04 E0= -.16014200E+04  d E =-.160142E+04
   6 F= -.16014649E+04 E0= -.16014649E+04  d E =-.160146E+04
   7 F= -.16014602E+04 E0= -.16014602E+04  d E =-.160146E+04
   8 F= -.16014676E+04 E0= -.16014676E+04  d E =-.160147E+04
   9 F= -.16014659E+04 E0= -.16014659E+04  d E =-.160147E+04
  10 F= -.16014681E+04 E0= -.16014681E+04  d E =-.160147E+04
   1 F= -.16014676E+04 E0= -.16014676E+04  d E =-.368675E-35

       N       E                     dE             d eps       ncg     rms          rms(c)
...
DAV:   2    -0.160149762412E+04    0.23686E-01   -0.26369E-01   952   0.132E+00    0.780E-01
DAV:   3    -0.160147226060E+04    0.25364E-01   -0.27315E-02  1008   0.855E-01    0.388E-01
DAV:   4    -0.160146690161E+04    0.53590E-02   -0.65029E-02  1184   0.976E-01    0.212E-01
DAV:   5    -0.160146816112E+04   -0.12595E-02   -0.22896E-02   940   0.357E-01    0.226E-01
DAV:   6    -0.160146761789E+04    0.54323E-03   -0.67511E-03  1056   0.229E-01    0.746E-02
DAV:   7    -0.160146757673E+04    0.41156E-04   -0.88004E-04   560   0.126E-01
   1 F= -.16014676E+04 E0= -.16014676E+04  d E =-.368675E-35

  free  energy   TOTEN  =     -1601.46757673 eV
  energy  without entropy=    -1601.46757673  energy(sigma->0) =    -1601.46757673
```

With the other k-point the same atoms gave this.

```
   1 F= -.16014560E+04 E0= -.16014560E+04  d E =-.312714E-34
```

Among the native defects, the two relaxed states gave these values.

| State | E_defect − E_perfect (eV) | Far atoms' constant (V) | E_corr (eV) | E_f against the pure elements, at E_F = 0 (eV) |
|---|---|---|---|---|
| Pb-on-Sn antisite at 0 | −28.728 | 0.000 | 0.000 | 2.83 |
| Sn-on-Pb antisite at 0 | 29.033 | 0.000 | 0.000 | −2.53 |

The pair's cell lies −1601.4676 − (−1601.7408) = 0.273 eV from the perfect one, and its largest force ended at 0.051 eV/Å. The relaxation and the second sampling of k took 20 min of wall time on 16 CPU cores. Far apart the two are cheapest at charges 0 and 0, where they cost (−28.728) + (0.000) + (29.033) + (0.000) = 0.305 eV, counting each one's difference and its correction. Their binding energy is 0.305 − (0.273) = 0.03 ± 0.01 eV, where a positive value means that they attract. The error bar covers the k-points, the corrections and the three relaxations, and leaves out strain between images and the functional. An exchange adds and removes nothing, so the pair costs 0.27 eV under any conditions.

## The Si-on-Sn antisite with the Sn-on-Si antisite

The two sites are 3.47 Å apart in the perfect crystal. VASP printed this energy after each step of the relaxation, in eV, and then these last iterations.

```
   1 F= -.15895112E+04 E0= -.15895112E+04  d E =-.104566E-16
   1 F= -.15965670E+04 E0= -.15965670E+04  d E =-.159657E+04
   2 F= -.15967462E+04 E0= -.15967462E+04  d E =-.159675E+04
   3 F= -.15970565E+04 E0= -.15970565E+04  d E =-.159706E+04
   4 F= -.15970192E+04 E0= -.15970192E+04  d E =-.159702E+04
   5 F= -.15972135E+04 E0= -.15972135E+04  d E =-.159721E+04
   6 F= -.15971434E+04 E0= -.15971434E+04  d E =-.159714E+04
   7 F= -.15972403E+04 E0= -.15972403E+04  d E =-.159724E+04
   8 F= -.15972363E+04 E0= -.15972363E+04  d E =-.159724E+04
   9 F= -.15972458E+04 E0= -.15972458E+04  d E =-.159725E+04
  10 F= -.15972443E+04 E0= -.15972443E+04  d E =-.159724E+04
  11 F= -.15972467E+04 E0= -.15972467E+04  d E =-.159725E+04
   1 F= -.15972460E+04 E0= -.15972460E+04  d E =-.173368E-16

       N       E                     dE             d eps       ncg     rms          rms(c)
...
DAV:   2    -0.159729506339E+04    0.44985E-01   -0.41221E-01   992   0.174E+00    0.973E-01
DAV:   3    -0.159725250471E+04    0.42559E-01   -0.49204E-02  1064   0.111E+00    0.463E-01
DAV:   4    -0.159724490243E+04    0.76023E-02   -0.10844E-01  1192   0.121E+00    0.266E-01
DAV:   5    -0.159724708585E+04   -0.21834E-02   -0.36196E-02   920   0.449E-01    0.305E-01
DAV:   6    -0.159724601465E+04    0.10712E-02   -0.10129E-02  1088   0.273E-01    0.998E-02
DAV:   7    -0.159724604376E+04   -0.29105E-04   -0.20871E-03   824   0.175E-01
   1 F= -.15972460E+04 E0= -.15972460E+04  d E =-.173368E-16

  free  energy   TOTEN  =     -1597.24604376 eV
  energy  without entropy=    -1597.24604376  energy(sigma->0) =    -1597.24604376
```

With the other k-point the same atoms gave this.

```
   1 F= -.15972302E+04 E0= -.15972302E+04  d E =-.227636E-17
```

Among the native defects, the two relaxed states gave these values.

| State | E_defect − E_perfect (eV) | Far atoms' constant (V) | E_corr (eV) | E_f against the pure elements, at E_F = 0 (eV) |
|---|---|---|---|---|
| Si-on-Sn antisite at 0 | 15.163 | 0.000 | 0.000 | −0.47 |
| Sn-on-Si antisite at 0 | −10.408 | 0.000 | 0.000 | 5.23 |

The pair's cell lies −1597.2460 − (−1601.7408) = 4.495 eV from the perfect one, and its largest force ended at 0.052 eV/Å. The relaxation and the second sampling of k took 25 min of wall time on 16 CPU cores. Far apart the two are cheapest at charges 0 and 0, where they cost (15.163) + (0.000) + (−10.408) + (0.000) = 4.755 eV, counting each one's difference and its correction. Their binding energy is 4.755 − (4.495) = 0.26 ± 0.01 eV, where a positive value means that they attract. The error bar covers the k-points, the corrections and the three relaxations, and leaves out strain between images and the functional. An exchange adds and removes nothing, so the pair costs 4.49 eV under any conditions.

## The Pb-on-Si antisite with the Si-on-Pb antisite

The two sites are 3.53 Å apart in the perfect crystal. VASP printed this energy after each step of the relaxation, in eV, and then these last iterations.

```
   1 F= -.15803245E+04 E0= -.15803245E+04  d E =-.576183E-13
   1 F= -.15926726E+04 E0= -.15926726E+04  d E =-.159267E+04
   2 F= -.15942785E+04 E0= -.15942785E+04  d E =-.159428E+04
   3 F= -.15940642E+04 E0= -.15940642E+04  d E =-.159406E+04
   4 F= -.15949596E+04 E0= -.15949596E+04  d E =-.159496E+04
   5 F= -.15949344E+04 E0= -.15949344E+04  d E =-.159493E+04
   6 F= -.15950871E+04 E0= -.15950871E+04  d E =-.159509E+04
   7 F= -.15951046E+04 E0= -.15951046E+04  d E =-.159510E+04
   8 F= -.15951721E+04 E0= -.15951721E+04  d E =-.159517E+04
   9 F= -.15951702E+04 E0= -.15951702E+04  d E =-.159517E+04
  10 F= -.15952003E+04 E0= -.15952003E+04  d E =-.159520E+04
  11 F= -.15952016E+04 E0= -.15952016E+04  d E =-.159520E+04
  12 F= -.15952164E+04 E0= -.15952164E+04  d E =-.159522E+04
  13 F= -.15952169E+04 E0= -.15952169E+04  d E =-.159522E+04
  14 F= -.15952234E+04 E0= -.15952234E+04  d E =-.159522E+04
  15 F= -.15952219E+04 E0= -.15952219E+04  d E =-.159522E+04
  16 F= -.15952251E+04 E0= -.15952251E+04  d E =-.159523E+04
  17 F= -.15952239E+04 E0= -.15952239E+04  d E =-.159522E+04
  18 F= -.15952255E+04 E0= -.15952255E+04  d E =-.159523E+04
   1 F= -.15952249E+04 E0= -.15952249E+04  d E =-.120118E-19

       N       E                     dE             d eps       ncg     rms          rms(c)
DAV:   1    -0.159529857587E+04   -0.15953E+04   -0.41118E+00   984   0.458E+00    0.142E+00
DAV:   2    -0.159525678281E+04    0.41793E-01   -0.26900E-01   896   0.130E+00    0.912E-01
DAV:   3    -0.159522449333E+04    0.32289E-01   -0.54260E-02  1048   0.900E-01    0.321E-01
DAV:   4    -0.159522498390E+04   -0.49057E-03   -0.50712E-02  1048   0.564E-01    0.213E-01
DAV:   5    -0.159522499631E+04   -0.12403E-04   -0.74434E-03  1008   0.227E-01    0.163E-01
DAV:   6    -0.159522488429E+04    0.11201E-03   -0.23095E-03   744   0.141E-01
   1 F= -.15952249E+04 E0= -.15952249E+04  d E =-.120118E-19

  free  energy   TOTEN  =     -1595.22488429 eV
  energy  without entropy=    -1595.22488429  energy(sigma->0) =    -1595.22488429
```

With the other k-point the same atoms gave this.

```
   1 F= -.15952101E+04 E0= -.15952101E+04  d E =-.208583E-12
```

Among the native defects, the two relaxed states gave these values.

| State | E_defect − E_perfect (eV) | Far atoms' constant (V) | E_corr (eV) | E_f against the pure elements, at E_F = 0 (eV) |
|---|---|---|---|---|
| Pb-on-Si antisite at 0 | −37.970 | 0.000 | 0.000 | 9.23 |
| Si-on-Pb antisite at 0 | 45.105 | 0.000 | 0.000 | −2.09 |

The pair's cell lies −1595.2249 − (−1601.7408) = 6.516 eV from the perfect one, and its largest force ended at 0.048 eV/Å. The relaxation and the second sampling of k took 29 min of wall time on 16 CPU cores. Far apart the two are cheapest at charges 0 and 0, where they cost (−37.970) + (0.000) + (45.105) + (0.000) = 7.135 eV, counting each one's difference and its correction. Their binding energy is 7.135 − (6.516) = 0.62 ± 0.01 eV, where a positive value means that they attract. The error bar covers the k-points, the corrections and the three relaxations, and leaves out strain between images and the functional. An exchange adds and removes nothing, so the pair costs 6.52 eV under any conditions.

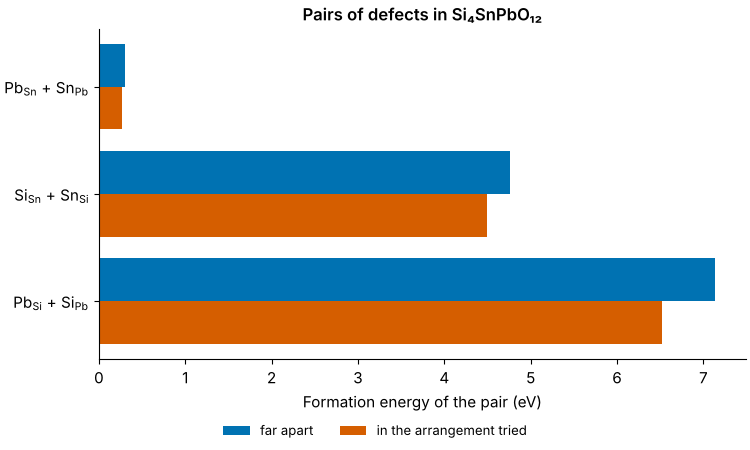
Each neutral pair's formation energy with its two defects far apart, and with the second on the nearest site of its kind to the first one's chosen site, which needn't be the closest pair in the crystal. The difference is their binding energy. A subscript is the site.

One arrangement of each pair was tried: the first defect on its chosen site, and the second on the nearest to that, which needn't be its own best. Another may bind more strongly.
